# Thermal conductivity of the lattice: K2Ca2Ge3F18, polymorph F3-1

The DFT runs are in VASP (r²SCAN+rVV10).

The nominal charges in K2Ca2Ge3F18 are K +1, Ca +2, Ge +4 and F -1.

The phonons here are calculated in the learned interatomic potential that was used for the structure search.

Phonons carry heat in two ways. Each mode travels as a particle until it is scattered, which gives κ = Σ c·v·v·τ/V from its heat capacity c, group velocity v and lifetime τ. Where branches lie closer together than their widths, heat also passes between them like a wave. That second part, the coherence, comes from the terms of the Green–Kubo formula that join two different branches at one wave vector, each weighted by a Lorentzian of their difference in frequency with the sum of their widths. It is negligible in simple crystals, but its share grows with temperature, and it can dominate in large or soft cells. Both need the modes' widths, and so the cubic part of the energy.

Polymorph F3-1's values are those of ordering F3-1 (P2_1/c, 50 atoms) alone. It stands for 100% of the weight at 300 K, which is its own and that of any other orderings that weren't calculated and are assigned to it. It is periodic, so disorder among the sites isn't included.

## Polymorph F3-1

The structure (50 atoms in the primitive cell) is at rest in the potential, and its harmonic constants come from a supercell of 2900 atoms.

### How anharmonic it is

Six supercells were drawn at each temperature from the harmonic phonons' own distribution of displacements, with zero-point motion and without modes under 0.3 THz. The measure is the rms of the force that the harmonic constants miss, over the rms of the whole force. The test's supercell is smaller than the phonons', and has harmonic constants of its own. Perturbation theory is taken here to be rough where that passes 0.4.

| T (K) | All atoms | F | K | Ca | Ge |
| --- | --- | --- | --- | --- | --- |
| 100 | 0.188 | 0.182 | 0.255 | 0.220 | 0.192 |
| 300 | 0.261 | 0.269 | 0.395 | 0.334 | 0.228 |
| 600 | 0.395 | 0.421 | 0.653 | 0.390 | 0.302 |

### Third-order force constants

Each atom of the primitive cell was moved by ±0.03 Å along each axis, together with each atom within 4.99 Å of it, in a supercell of 200 atoms. That took 69,192 supercells. From the force F on a third atom, Φ = −[F(+,+) − F(+,−) − F(−,+) + F(−,−)]/(4h²), where h is the step. The constants were kept for the 35,582 ordered sets of three atoms, the first in the primitive cell, that all lie within that range of one another. They should not depend on the order of the three, and averaging over the orders changed them by 0.34%. They should also sum to zero over any one atom, since moving the whole crystal costs nothing. The cut-off breaks that rule slightly, and restoring it changed them by 0.49%.

### Widths

A mode decays into two others, or merges with one, at a rate given by the golden rule, and its width is that rate over 2π. The sum runs over a mesh of 96 wave vectors, of which 39 are distinct, with tetrahedra for the conservation of energy. Natural isotopes add a width that doesn't depend on temperature. Widths here are full widths in THz, and a lifetime is τ = 1/(2π × width). These are the optical modes at Γ. The rule fails for a mode that is wider than its frequency, and overstates the isotopes' width in a flat branch. No separate long-range electric term is added to the phonons, so the splitting of longitudinal from transverse optical modes is missing at Γ and rough near it.

| Mode | THz | Width at 100 K | 300 K | 600 K | From isotopes | Lifetime at 300 K (ps) |
| --- | --- | --- | --- | --- | --- | --- |
| 4 | 1.35 | 0.0202 | 0.0742 | 0.1518 | 0.0000 | 2.15 |
| 5 | 1.44 | 0.0086 | 0.0307 | 0.0629 | 0.0001 | 5.16 |
| 6 | 1.46 | 0.0277 | 0.0993 | 0.2030 | 0.0001 | 1.60 |
| 7 | 1.46 | 0.0160 | 0.0574 | 0.1172 | 0.0001 | 2.77 |
| 8 | 1.61 | 0.0258 | 0.0937 | 0.1918 | 0.0000 | 1.70 |
| 9 | 1.65 | 0.0188 | 0.0719 | 0.1479 | 0.0001 | 2.21 |
| 10 | 1.71 | 0.0185 | 0.0673 | 0.1378 | 0.0000 | 2.36 |
| 11 | 1.72 | 0.0293 | 0.1036 | 0.2111 | 0.0001 | 1.53 |
| 12 | 1.94 | 0.0162 | 0.0586 | 0.1197 | 0.0002 | 2.71 |
| 13 | 2.10 | 0.0201 | 0.0748 | 0.1535 | 0.0001 | 2.13 |
| 14 | 2.13 | 0.0268 | 0.0971 | 0.1986 | 0.0002 | 1.64 |
| 15 | 2.33 | 0.0302 | 0.1094 | 0.2239 | 0.0002 | 1.45 |
| 16 | 2.43 | 0.0215 | 0.0788 | 0.1618 | 0.0004 | 2.01 |
| 17 | 2.52 | 0.0231 | 0.0832 | 0.1702 | 0.0004 | 1.90 |
| 18 | 2.53 | 0.0244 | 0.0948 | 0.1958 | 0.0002 | 1.67 |
| 19 | 2.54 | 0.0249 | 0.0913 | 0.1875 | 0.0001 | 1.74 |
| 20 | 2.78 | 0.0344 | 0.1304 | 0.2689 | 0.0005 | 1.22 |
| 21 | 2.87 | 0.0509 | 0.1771 | 0.3611 | 0.0005 | 0.896 |
| 22 | 2.88 | 0.0422 | 0.1487 | 0.3054 | 0.0005 | 1.07 |
| 23 | 2.88 | 0.0424 | 0.1530 | 0.3140 | 0.0006 | 1.04 |
| 24 | 2.94 | 0.0552 | 0.1980 | 0.4049 | 0.0004 | 0.802 |
| 25 | 2.95 | 0.0296 | 0.1133 | 0.2345 | 0.0005 | 1.40 |
| 26 | 3.00 | 0.0449 | 0.1566 | 0.3197 | 0.0008 | 1.01 |
| 27 | 3.07 | 0.0377 | 0.1365 | 0.2831 | 0.0007 | 1.16 |
| 28 | 3.12 | 0.0257 | 0.1036 | 0.2171 | 0.0011 | 1.52 |
| 29 | 3.20 | 0.0435 | 0.1588 | 0.3260 | 0.0006 | 0.999 |
| 30 | 3.24 | 0.0724 | 0.2408 | 0.4886 | 0.0005 | 0.660 |
| 31 | 3.28 | 0.0280 | 0.1035 | 0.2145 | 0.0003 | 1.53 |
| 32 | 3.39 | 0.0525 | 0.1904 | 0.3905 | 0.0001 | 0.836 |
| 33 | 3.42 | 0.0613 | 0.2064 | 0.4215 | 0.0004 | 0.770 |
| 34 | 3.59 | 0.0496 | 0.1850 | 0.3831 | 0.0001 | 0.860 |
| 35 | 3.68 | 0.0963 | 0.3156 | 0.6410 | 0.0003 | 0.504 |
| 36 | 3.85 | 0.0765 | 0.2712 | 0.5584 | 0.0001 | 0.587 |
| 37 | 3.86 | 0.1078 | 0.3462 | 0.7009 | 0.0006 | 0.459 |
| 38 | 3.94 | 0.0897 | 0.3013 | 0.6145 | 0.0003 | 0.528 |
| 39 | 4.05 | 0.0694 | 0.2346 | 0.4800 | 0.0003 | 0.678 |
| 40 | 4.15 | 0.1147 | 0.3869 | 0.7904 | 0.0006 | 0.411 |
| 41 | 4.21 | 0.0704 | 0.2764 | 0.5767 | 0.0004 | 0.575 |
| 42 | 4.32 | 0.1026 | 0.3436 | 0.7016 | 0.0013 | 0.461 |
| 43 | 4.36 | 0.1005 | 0.3437 | 0.7046 | 0.0018 | 0.461 |
| 44 | 4.38 | 0.0598 | 0.1984 | 0.4057 | 0.0010 | 0.798 |
| 45 | 4.66 | 0.0947 | 0.3076 | 0.6244 | 0.0034 | 0.512 |
| 46 | 4.68 | 0.0924 | 0.3131 | 0.6411 | 0.0008 | 0.507 |
| 47 | 4.80 | 0.1420 | 0.4352 | 0.8775 | 0.0016 | 0.364 |
| 48 | 4.87 | 0.1428 | 0.4417 | 0.8920 | 0.0020 | 0.359 |
| 49 | 5.97 | 0.1397 | 0.4196 | 0.8441 | 0.0064 | 0.374 |
| 50 | 6.11 | 0.0809 | 0.2543 | 0.5160 | 0.0034 | 0.618 |
| 51 | 6.13 | 0.1374 | 0.4079 | 0.8202 | 0.0048 | 0.386 |
| 52 | 6.14 | 0.1008 | 0.3033 | 0.6110 | 0.0043 | 0.517 |
| 53 | 6.39 | 0.1423 | 0.4184 | 0.8406 | 0.0040 | 0.377 |
| 54 | 6.50 | 0.1100 | 0.3497 | 0.7111 | 0.0112 | 0.441 |
| 55 | 6.50 | 0.0809 | 0.2711 | 0.5553 | 0.0080 | 0.570 |
| 56 | 6.51 | 0.0531 | 0.1667 | 0.3379 | 0.0007 | 0.951 |
| 57 | 6.54 | 0.0831 | 0.2538 | 0.5123 | 0.0004 | 0.626 |
| 58 | 6.56 | 0.0785 | 0.2347 | 0.4724 | 0.0006 | 0.677 |
| 59 | 6.63 | 0.0737 | 0.2184 | 0.4398 | 0.0016 | 0.723 |
| 60 | 6.70 | 0.0642 | 0.2104 | 0.4303 | 0.0020 | 0.749 |
| 61 | 6.80 | 0.1080 | 0.3215 | 0.6476 | 0.0010 | 0.494 |
| 62 | 6.91 | 0.0649 | 0.2106 | 0.4303 | 0.0020 | 0.748 |
| 63 | 6.92 | 0.0851 | 0.2717 | 0.5528 | 0.0063 | 0.573 |
| 64 | 6.97 | 0.0496 | 0.1554 | 0.3161 | 0.0016 | 1.01 |
| 65 | 6.99 | 0.1547 | 0.4671 | 0.9424 | 0.0036 | 0.338 |
| 66 | 7.32 | 0.0901 | 0.2760 | 0.5618 | 0.0006 | 0.575 |
| 67 | 7.35 | 0.0811 | 0.2366 | 0.4766 | 0.0027 | 0.665 |
| 68 | 7.36 | 0.0647 | 0.2098 | 0.4310 | 0.0001 | 0.758 |
| 69 | 7.60 | 0.1507 | 0.4438 | 0.8950 | 0.0006 | 0.358 |
| 70 | 7.70 | 0.1880 | 0.5519 | 1.1131 | 0.0006 | 0.288 |
| 71 | 7.82 | 0.0717 | 0.2322 | 0.4765 | 0.0020 | 0.680 |
| 72 | 7.85 | 0.1208 | 0.3595 | 0.7276 | 0.0023 | 0.440 |
| 73 | 7.96 | 0.0731 | 0.2537 | 0.5244 | 0.0004 | 0.626 |
| 74 | 8.13 | 0.0739 | 0.2433 | 0.5005 | 0.0004 | 0.653 |
| 75 | 8.25 | 0.1093 | 0.3668 | 0.7561 | 0.0000 | 0.434 |
| 76 | 8.50 | 0.1158 | 0.3383 | 0.6826 | 0.0020 | 0.468 |
| 77 | 8.52 | 0.1204 | 0.3616 | 0.7320 | 0.0004 | 0.440 |
| 78 | 8.83 | 0.1317 | 0.3756 | 0.7540 | 0.0003 | 0.423 |
| 79 | 9.51 | 0.0633 | 0.1649 | 0.3281 | 0.0011 | 0.959 |
| 80 | 9.51 | 0.0906 | 0.2319 | 0.4590 | 0.0006 | 0.684 |
| 81 | 9.54 | 0.0546 | 0.1432 | 0.2855 | 0.0006 | 1.11 |
| 82 | 9.55 | 0.0499 | 0.1380 | 0.2769 | 0.0014 | 1.14 |
| 83 | 9.66 | 0.0498 | 0.1316 | 0.2617 | 0.0135 | 1.10 |
| 84 | 9.70 | 0.0596 | 0.1553 | 0.3114 | 0.0031 | 1.00 |
| 85 | 9.75 | 0.0545 | 0.1416 | 0.2808 | 0.0002 | 1.12 |
| 86 | 9.84 | 0.0529 | 0.1428 | 0.2855 | 0.0005 | 1.11 |
| 87 | 9.89 | 0.0586 | 0.1597 | 0.3196 | 0.0004 | 0.994 |
| 88 | 9.94 | 0.0489 | 0.1272 | 0.2542 | 0.0009 | 1.24 |
| 89 | 9.99 | 0.0848 | 0.2214 | 0.4398 | 0.0003 | 0.718 |
| 90 | 10.03 | 0.0626 | 0.1686 | 0.3379 | 0.0007 | 0.940 |
| 91 | 10.09 | 0.0504 | 0.1367 | 0.2756 | 0.0012 | 1.15 |
| 92 | 10.12 | 0.0441 | 0.1249 | 0.2543 | 0.0006 | 1.27 |
| 93 | 10.23 | 0.0547 | 0.1352 | 0.2656 | 0.0010 | 1.17 |
| 94 | 10.28 | 0.0486 | 0.1240 | 0.2472 | 0.0006 | 1.28 |
| 95 | 10.28 | 0.0622 | 0.1514 | 0.2967 | 0.0248 | 0.903 |
| 96 | 10.33 | 0.0607 | 0.1472 | 0.2898 | 0.0006 | 1.08 |
| 97 | 10.49 | 0.0623 | 0.1579 | 0.3121 | 0.0037 | 0.985 |
| 98 | 10.54 | 0.0800 | 0.2033 | 0.4022 | 0.0029 | 0.772 |
| 99 | 10.71 | 0.0909 | 0.2324 | 0.4609 | 0.0029 | 0.676 |
| 100 | 10.76 | 0.0732 | 0.1799 | 0.3542 | 0.0073 | 0.850 |
| 101 | 10.85 | 0.0929 | 0.2359 | 0.4675 | 0.0032 | 0.665 |
| 102 | 10.93 | 0.0787 | 0.1861 | 0.3634 | 0.0036 | 0.839 |
| 103 | 11.15 | 0.2266 | 0.5344 | 1.0457 | 0.0006 | 0.297 |
| 104 | 11.20 | 0.1897 | 0.4535 | 0.8902 | 0.0013 | 0.350 |
| 105 | 11.37 | 0.1071 | 0.2572 | 0.5038 | 0.0036 | 0.610 |
| 106 | 11.39 | 0.1025 | 0.2525 | 0.4982 | 0.0091 | 0.608 |
| 107 | 11.44 | 0.1330 | 0.3136 | 0.6126 | 0.0085 | 0.494 |
| 108 | 11.68 | 0.0837 | 0.2043 | 0.4033 | 0.0000 | 0.779 |
| 109 | 11.76 | 0.0875 | 0.2158 | 0.4263 | 0.0003 | 0.736 |
| 110 | 11.81 | 0.0965 | 0.2383 | 0.4701 | 0.0024 | 0.661 |
| 111 | 12.08 | 0.0960 | 0.2345 | 0.4618 | 0.0038 | 0.668 |
| 112 | 12.10 | 0.0790 | 0.1855 | 0.3626 | 0.0065 | 0.829 |
| 113 | 12.12 | 0.1087 | 0.2546 | 0.4984 | 0.0035 | 0.617 |
| 114 | 12.56 | 0.1877 | 0.4231 | 0.8189 | 0.0005 | 0.376 |
| 115 | 14.19 | 0.1402 | 0.3277 | 0.6436 | 0.0001 | 0.486 |
| 116 | 14.19 | 0.1302 | 0.3114 | 0.6146 | 0.0001 | 0.511 |
| 117 | 14.28 | 0.0981 | 0.2536 | 0.5091 | 0.0003 | 0.627 |
| 118 | 14.47 | 0.1178 | 0.2955 | 0.5882 | 0.0002 | 0.538 |
| 119 | 14.87 | 0.1607 | 0.3997 | 0.7927 | 0.0000 | 0.398 |
| 120 | 14.94 | 0.1100 | 0.2690 | 0.5319 | 0.0000 | 0.592 |
| 121 | 14.95 | 0.1264 | 0.3265 | 0.6522 | 0.0000 | 0.487 |
| 122 | 14.95 | 0.1082 | 0.2766 | 0.5519 | 0.0000 | 0.575 |
| 123 | 15.11 | 0.1048 | 0.2824 | 0.5693 | 0.0000 | 0.564 |
| 124 | 15.17 | 0.0888 | 0.2723 | 0.5602 | 0.0000 | 0.585 |
| 125 | 15.42 | 0.1229 | 0.3090 | 0.6146 | 0.0000 | 0.515 |
| 126 | 15.43 | 0.1270 | 0.3200 | 0.6359 | 0.0000 | 0.497 |
| 127 | 17.73 | 0.1328 | 0.2860 | 0.5445 | 0.0000 | 0.556 |
| 128 | 17.75 | 0.1232 | 0.2615 | 0.4970 | 0.0161 | 0.573 |
| 129 | 17.76 | 0.1171 | 0.2525 | 0.4809 | 0.0253 | 0.573 |
| 130 | 17.80 | 0.1132 | 0.2395 | 0.4548 | 0.0261 | 0.599 |
| 131 | 18.22 | 0.1340 | 0.2903 | 0.5533 | 0.0146 | 0.522 |
| 132 | 18.23 | 0.1224 | 0.2571 | 0.4874 | 0.0200 | 0.574 |
| 133 | 18.50 | 0.1299 | 0.2705 | 0.5116 | 0.0125 | 0.562 |
| 134 | 18.65 | 0.1586 | 0.3190 | 0.5973 | 0.0184 | 0.472 |
| 135 | 18.81 | 0.0995 | 0.1996 | 0.3740 | 0.0107 | 0.757 |
| 136 | 18.87 | 0.1116 | 0.2255 | 0.4221 | 0.0355 | 0.610 |
| 137 | 19.02 | 0.0707 | 0.1403 | 0.2627 | 0.0183 | 1.00 |
| 138 | 19.32 | 0.0696 | 0.1343 | 0.2490 | 0.0033 | 1.16 |
| 139 | 19.48 | 0.0450 | 0.0867 | 0.1609 | 0.0134 | 1.59 |
| 140 | 19.59 | 0.0498 | 0.1003 | 0.1877 | 0.0090 | 1.46 |
| 141 | 19.60 | 0.0960 | 0.1617 | 0.2913 | 0.0002 | 0.983 |
| 142 | 19.62 | 0.1101 | 0.1817 | 0.3259 | 0.0005 | 0.874 |
| 143 | 19.75 | 0.1071 | 0.1905 | 0.3473 | 0.0049 | 0.815 |
| 144 | 19.90 | 0.0676 | 0.1221 | 0.2234 | 0.0010 | 1.29 |
| 145 | 19.91 | 0.0669 | 0.1201 | 0.2194 | 0.0020 | 1.30 |
| 146 | 19.93 | 0.0630 | 0.1150 | 0.2108 | 0.0031 | 1.35 |
| 147 | 20.07 | 0.0797 | 0.1501 | 0.2763 | 0.0053 | 1.02 |
| 148 | 20.22 | 0.0518 | 0.1055 | 0.1973 | 0.0087 | 1.39 |
| 149 | 20.36 | 0.0378 | 0.0752 | 0.1400 | 0.0114 | 1.84 |
| 150 | 20.62 | 0.0907 | 0.1699 | 0.3122 | 0.0054 | 0.908 |

Over the whole mesh at 300 K, with the branches numbered by frequency and the means weighted by heat capacity:

| Branch | Mean THz | Heat capacity (kJ/(m³ K)) | Mean speed (km/s) | Mean width (THz) | Particle conductivity (mW/(m K)) |
| --- | --- | --- | --- | --- | --- |
| 1 | 1.10 | 19.6 | 1.244 | 0.0591 | 91.0 |
| 2 | 1.22 | 19.6 | 1.199 | 0.0685 | 75.7 |
| 3 | 1.41 | 19.5 | 1.125 | 0.0734 | 69.3 |
| 4 | 1.50 | 19.7 | 0.969 | 0.0766 | 23.2 |
| 5 | 1.65 | 19.7 | 0.885 | 0.0803 | 23.1 |
| 6 | 1.72 | 19.7 | 0.767 | 0.0826 | 10.3 |
| 7 | 1.85 | 19.7 | 0.723 | 0.0891 | 10.8 |
| 8 | 1.92 | 19.7 | 0.717 | 0.0887 | 10.9 |
| 9 | 2.01 | 19.7 | 0.673 | 0.0965 | 8.4 |
| 10 | 2.06 | 19.7 | 0.638 | 0.0987 | 7.0 |
| 11 | 2.16 | 19.6 | 0.718 | 0.0963 | 7.8 |
| 12 | 2.22 | 19.6 | 0.784 | 0.0923 | 10.5 |
| 13 | 2.30 | 19.6 | 0.737 | 0.0902 | 8.0 |
| 14 | 2.33 | 19.6 | 0.679 | 0.0949 | 6.4 |
| 15 | 2.46 | 19.6 | 0.621 | 0.0950 | 5.2 |
| 16 | 2.50 | 19.6 | 0.646 | 0.0963 | 5.5 |
| 17 | 2.59 | 19.6 | 0.741 | 0.0956 | 7.2 |
| 18 | 2.64 | 19.5 | 0.610 | 0.0958 | 5.1 |
| 19 | 2.73 | 19.5 | 0.684 | 0.1153 | 5.3 |
| 20 | 2.78 | 19.5 | 0.600 | 0.1164 | 5.0 |
| 21 | 2.88 | 19.5 | 0.526 | 0.1228 | 3.0 |
| 22 | 2.93 | 19.5 | 0.454 | 0.1247 | 2.3 |
| 23 | 3.01 | 19.5 | 0.517 | 0.1270 | 2.7 |
| 24 | 3.05 | 19.4 | 0.484 | 0.1341 | 2.3 |
| 25 | 3.10 | 19.4 | 0.547 | 0.1398 | 2.8 |
| 26 | 3.14 | 19.4 | 0.491 | 0.1406 | 2.3 |
| 27 | 3.24 | 19.4 | 0.467 | 0.1572 | 1.8 |
| 28 | 3.29 | 19.4 | 0.472 | 0.1567 | 2.0 |
| 29 | 3.37 | 19.4 | 0.478 | 0.1639 | 2.0 |
| 30 | 3.43 | 19.3 | 0.411 | 0.1668 | 1.5 |
| 31 | 3.51 | 19.3 | 0.436 | 0.1859 | 1.4 |
| 32 | 3.56 | 19.3 | 0.420 | 0.1821 | 1.2 |
| 33 | 3.64 | 19.3 | 0.523 | 0.1912 | 2.0 |
| 34 | 3.70 | 19.3 | 0.455 | 0.1995 | 1.3 |
| 35 | 3.81 | 19.2 | 0.389 | 0.2472 | 0.8 |
| 36 | 3.86 | 19.2 | 0.433 | 0.2390 | 1.2 |
| 37 | 3.95 | 19.2 | 0.386 | 0.2300 | 0.8 |
| 38 | 4.01 | 19.2 | 0.445 | 0.2489 | 1.0 |
| 39 | 4.12 | 19.1 | 0.367 | 0.2541 | 0.6 |
| 40 | 4.17 | 19.1 | 0.360 | 0.2614 | 0.7 |
| 41 | 4.28 | 19.1 | 0.391 | 0.2751 | 0.7 |
| 42 | 4.33 | 19.1 | 0.379 | 0.2839 | 0.6 |
| 43 | 4.41 | 19.0 | 0.367 | 0.3056 | 0.6 |
| 44 | 4.45 | 19.0 | 0.435 | 0.3191 | 0.8 |
| 45 | 4.58 | 19.0 | 0.371 | 0.3548 | 0.5 |
| 46 | 4.63 | 19.0 | 0.321 | 0.3624 | 0.4 |
| 47 | 4.85 | 18.9 | 0.442 | 0.4284 | 0.6 |
| 48 | 4.92 | 18.8 | 0.464 | 0.4565 | 0.6 |
| 49 | 5.84 | 18.5 | 0.552 | 0.3584 | 1.0 |
| 50 | 5.90 | 18.4 | 0.583 | 0.3488 | 1.2 |
| 51 | 6.06 | 18.4 | 0.493 | 0.3121 | 1.0 |
| 52 | 6.12 | 18.3 | 0.595 | 0.3296 | 1.3 |
| 53 | 6.26 | 18.3 | 0.458 | 0.2893 | 0.9 |
| 54 | 6.31 | 18.2 | 0.464 | 0.2859 | 1.0 |
| 55 | 6.39 | 18.2 | 0.388 | 0.2259 | 1.0 |
| 56 | 6.41 | 18.2 | 0.359 | 0.2193 | 0.8 |
| 57 | 6.46 | 18.2 | 0.351 | 0.2131 | 0.7 |
| 58 | 6.49 | 18.1 | 0.316 | 0.2135 | 0.6 |
| 59 | 6.55 | 18.1 | 0.324 | 0.2177 | 0.7 |
| 60 | 6.58 | 18.1 | 0.348 | 0.2423 | 0.7 |
| 61 | 6.69 | 18.1 | 0.466 | 0.2680 | 1.1 |
| 62 | 6.76 | 18.0 | 0.423 | 0.2804 | 0.8 |
| 63 | 6.86 | 18.0 | 0.248 | 0.2807 | 0.3 |
| 64 | 6.91 | 17.9 | 0.310 | 0.2841 | 0.5 |
| 65 | 7.00 | 17.9 | 0.446 | 0.2595 | 1.0 |
| 66 | 7.06 | 17.9 | 0.499 | 0.2644 | 1.3 |
| 67 | 7.16 | 17.8 | 0.588 | 0.3139 | 1.3 |
| 68 | 7.23 | 17.8 | 0.650 | 0.3474 | 1.5 |
| 69 | 7.46 | 17.6 | 0.369 | 0.3650 | 0.4 |
| 70 | 7.49 | 17.6 | 0.430 | 0.3719 | 0.6 |
| 71 | 7.64 | 17.5 | 0.586 | 0.3737 | 1.1 |
| 72 | 7.71 | 17.5 | 0.505 | 0.4036 | 0.8 |
| 73 | 7.90 | 17.4 | 0.526 | 0.3843 | 0.8 |
| 74 | 7.98 | 17.4 | 0.514 | 0.3947 | 0.8 |
| 75 | 8.33 | 17.1 | 0.465 | 0.3113 | 0.9 |
| 76 | 8.42 | 17.1 | 0.398 | 0.3211 | 0.6 |
| 77 | 8.57 | 17.0 | 0.374 | 0.3376 | 0.8 |
| 78 | 8.65 | 17.0 | 0.340 | 0.3368 | 0.6 |
| 79 | 9.33 | 16.5 | 0.313 | 0.1438 | 0.7 |
| 80 | 9.35 | 16.5 | 0.300 | 0.1466 | 0.6 |
| 81 | 9.40 | 16.5 | 0.344 | 0.1599 | 0.8 |
| 82 | 9.42 | 16.5 | 0.380 | 0.1595 | 1.1 |
| 83 | 9.67 | 16.3 | 0.173 | 0.1450 | 0.2 |
| 84 | 9.69 | 16.3 | 0.171 | 0.1437 | 0.3 |
| 85 | 9.79 | 16.2 | 0.256 | 0.1626 | 0.4 |
| 86 | 9.83 | 16.2 | 0.205 | 0.1560 | 0.3 |
| 87 | 9.90 | 16.2 | 0.301 | 0.1579 | 0.6 |
| 88 | 9.96 | 16.1 | 0.353 | 0.1628 | 0.9 |
| 89 | 10.07 | 16.1 | 0.328 | 0.1592 | 0.7 |
| 90 | 10.11 | 16.0 | 0.314 | 0.1506 | 0.9 |
| 91 | 10.24 | 15.9 | 0.268 | 0.1739 | 0.6 |
| 92 | 10.27 | 15.9 | 0.339 | 0.1728 | 0.9 |
| 93 | 10.37 | 15.9 | 0.429 | 0.1911 | 1.2 |
| 94 | 10.42 | 15.8 | 0.448 | 0.1926 | 1.6 |
| 95 | 10.59 | 15.7 | 0.528 | 0.1829 | 1.7 |
| 96 | 10.66 | 15.7 | 0.582 | 0.1907 | 2.2 |
| 97 | 10.81 | 15.6 | 0.559 | 0.1946 | 1.7 |
| 98 | 10.89 | 15.5 | 0.653 | 0.2048 | 2.3 |
| 99 | 10.98 | 15.4 | 0.546 | 0.2159 | 1.6 |
| 100 | 11.01 | 15.4 | 0.507 | 0.2302 | 1.4 |
| 101 | 11.11 | 15.3 | 0.482 | 0.1966 | 1.4 |
| 102 | 11.16 | 15.3 | 0.503 | 0.2095 | 1.6 |
| 103 | 11.29 | 15.2 | 0.288 | 0.3394 | 0.3 |
| 104 | 11.32 | 15.2 | 0.280 | 0.3467 | 0.3 |
| 105 | 11.42 | 15.1 | 0.258 | 0.3046 | 0.3 |
| 106 | 11.46 | 15.1 | 0.292 | 0.2796 | 0.3 |
| 107 | 11.54 | 15.1 | 0.345 | 0.2489 | 0.5 |
| 108 | 11.60 | 15.0 | 0.385 | 0.2310 | 0.6 |
| 109 | 11.87 | 14.8 | 0.482 | 0.2265 | 1.0 |
| 110 | 11.93 | 14.8 | 0.464 | 0.2249 | 1.0 |
| 111 | 12.06 | 14.7 | 0.452 | 0.2358 | 0.9 |
| 112 | 12.11 | 14.6 | 0.502 | 0.2472 | 1.3 |
| 113 | 12.24 | 14.6 | 0.633 | 0.2823 | 1.8 |
| 114 | 12.36 | 14.5 | 0.467 | 0.3201 | 0.7 |
| 115 | 14.25 | 13.1 | 0.213 | 0.3003 | 0.1 |
| 116 | 14.29 | 13.1 | 0.258 | 0.2928 | 0.2 |
| 117 | 14.37 | 13.0 | 0.275 | 0.2670 | 0.2 |
| 118 | 14.45 | 12.9 | 0.378 | 0.2795 | 0.4 |
| 119 | 14.87 | 12.6 | 0.454 | 0.2997 | 0.7 |
| 120 | 14.89 | 12.6 | 0.515 | 0.2924 | 0.9 |
| 121 | 15.17 | 12.4 | 0.490 | 0.2615 | 0.8 |
| 122 | 15.23 | 12.4 | 0.535 | 0.2632 | 0.9 |
| 123 | 15.33 | 12.3 | 0.458 | 0.2674 | 0.8 |
| 124 | 15.39 | 12.3 | 0.519 | 0.2663 | 0.8 |
| 125 | 15.58 | 12.1 | 0.608 | 0.3054 | 1.2 |
| 126 | 15.66 | 12.1 | 0.701 | 0.3157 | 1.5 |
| 127 | 17.91 | 10.4 | 0.419 | 0.2654 | 0.5 |
| 128 | 17.93 | 10.4 | 0.427 | 0.2665 | 0.5 |
| 129 | 18.04 | 10.3 | 0.502 | 0.2694 | 0.7 |
| 130 | 18.09 | 10.3 | 0.533 | 0.2782 | 0.9 |
| 131 | 18.29 | 10.2 | 0.285 | 0.2865 | 0.2 |
| 132 | 18.36 | 10.1 | 0.330 | 0.2826 | 0.3 |
| 133 | 18.53 | 10.0 | 0.484 | 0.2632 | 0.7 |
| 134 | 18.62 | 9.9 | 0.366 | 0.2542 | 0.3 |
| 135 | 18.77 | 9.8 | 0.431 | 0.2403 | 0.5 |
| 136 | 18.83 | 9.8 | 0.417 | 0.2441 | 0.5 |
| 137 | 18.99 | 9.7 | 0.584 | 0.2038 | 1.1 |
| 138 | 19.10 | 9.6 | 0.845 | 0.1855 | 2.6 |
| 139 | 19.41 | 9.4 | 0.437 | 0.1625 | 1.2 |
| 140 | 19.45 | 9.4 | 0.429 | 0.1571 | 1.2 |
| 141 | 19.52 | 9.3 | 0.500 | 0.1545 | 1.1 |
| 142 | 19.58 | 9.3 | 0.515 | 0.1567 | 1.2 |
| 143 | 19.68 | 9.2 | 0.421 | 0.1618 | 1.4 |
| 144 | 19.73 | 9.2 | 0.380 | 0.1609 | 0.8 |
| 145 | 19.81 | 9.1 | 0.500 | 0.1398 | 1.4 |
| 146 | 19.90 | 9.1 | 0.663 | 0.1406 | 2.0 |
| 147 | 20.11 | 8.9 | 0.509 | 0.1395 | 1.2 |
| 148 | 20.18 | 8.9 | 0.640 | 0.1424 | 1.8 |
| 149 | 20.43 | 8.7 | 1.119 | 0.1620 | 5.9 |
| 150 | 20.64 | 8.6 | 1.356 | 0.2070 | 5.9 |

The heat capacity comes to 2.41 MJ/(m³ K), and the last column to 0.537 W/(m K). The mean mode moves at 0.50 km/s and has a width of 0.22 THz, against a mean spacing between branches of 21.13/150 = 0.14 THz. Weighted by the particle conductivity, the median speed is 1.45 km/s, the median lifetime 2.5 ps and the median mean free path 3.6 nm.

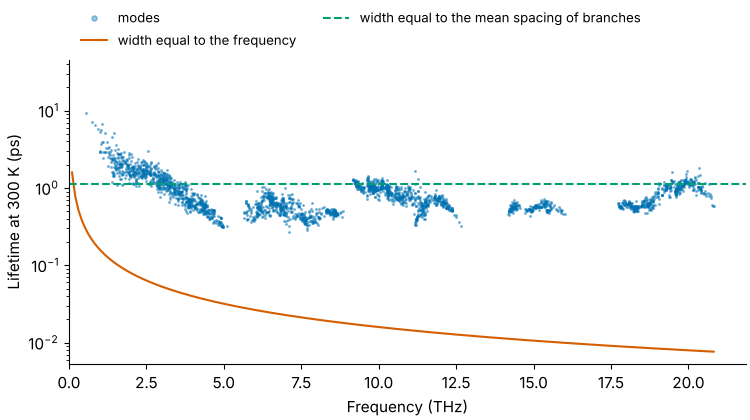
The lifetimes at 300 K of 2,500 modes of F3-1, picked at random from the mesh's distinct wave vectors. Modes below the dashed line overlap their neighbours, as do some above it where branches crowd. Below the solid line a mode would hardly oscillate, and none of those drawn lies there.

### The conductivity

Conductivities are in W/(m K). x, y and z are the Cartesian axes in which the conventional cell's unit vectors are a = (1.000, 0.000, 0.000), b = (0.000, 1.000, 0.000), c = (−0.198, 0.000, 0.980).

| T (K) | xx | yy | zz | yz | xz | xy | Mean as particles | Mean between branches | Mean in total | Width ÷ frequency, capped at 100%, mean by heat capacity |
| --- | --- | --- | --- | --- | --- | --- | --- | --- | --- | --- |
| 50 | 6.158 | 2.672 | 3.585 | 0.000 | −0.605 | 0.000 | 4.039 | 0.099 | 4.138 | 0.6% |
| 100 | 2.657 | 1.255 | 1.426 | 0.000 | −0.176 | 0.000 | 1.561 | 0.218 | 1.779 | 1.4% |
| 150 | 1.917 | 0.989 | 1.024 | 0.000 | −0.089 | 0.000 | 1.010 | 0.300 | 1.310 | 2.0% |
| 200 | 1.612 | 0.901 | 0.876 | 0.000 | −0.053 | 0.000 | 0.769 | 0.360 | 1.130 | 2.6% |
| 300 | 1.330 | 0.838 | 0.760 | 0.000 | −0.021 | 0.000 | 0.537 | 0.439 | 0.976 | 3.6% |
| 400 | 1.188 | 0.810 | 0.710 | 0.000 | −0.007 | 0.000 | 0.417 | 0.486 | 0.902 | 4.7% |
| 500 | 1.098 | 0.792 | 0.682 | 0.000 | 0.000 | 0.000 | 0.340 | 0.517 | 0.857 | 5.8% |
| 600 | 1.036 | 0.779 | 0.665 | 0.000 | 0.005 | 0.000 | 0.287 | 0.539 | 0.827 | 6.9% |
| 750 | 0.974 | 0.767 | 0.650 | 0.000 | 0.009 | 0.000 | 0.233 | 0.564 | 0.797 | 8.5% |
| 900 | 0.933 | 0.759 | 0.644 | 0.000 | 0.011 | 0.000 | 0.195 | 0.583 | 0.779 | 10.2% |

At 300 K the principal values are 0.759, 0.838 and 1.33, and the terms between branches give 45% of the mean. From 300 to 600 K the mean goes as T to the power −0.24, where particles with a classical heat capacity would give −1. The value at 50 K hangs on few modes, and is the least sure.

With the heat capacity C, the mean conductivity gives the diffusivity κ/C, which sets how fast a change of temperature spreads, and the effusivity √(κC), which sets how much heat a surface takes up.

| T (K) | κ (W/(m K)) | C (MJ/(m³ K)) | Diffusivity (mm²/s) | Effusivity (W √s/(m² K)) |
| --- | --- | --- | --- | --- |
| 100 | 1.78 | 1.17 | 1.53 | 1440 |
| 300 | 0.976 | 2.41 | 0.405 | 1530 |
| 600 | 0.827 | 2.80 | 0.295 | 1520 |

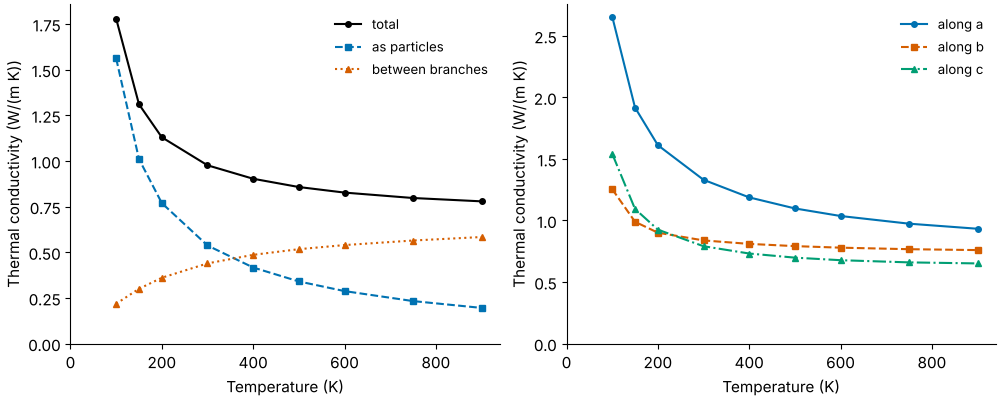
The lattice's thermal conductivity of F3-1, on a mesh and with Lorentzian lines, as the mean over directions with its two parts (left), and in total along the conventional cell's axes (right).

### Which phonons carry it

| Frequency (THz) | Particle conductivity at 300 K (mW/(m K)) |
| --- | --- |
| 0.00 to 1.05 | 184.5 |
| 1.05 to 2.10 | 151.8 |
| 2.10 to 3.15 | 73.2 |
| 3.15 to 4.20 | 19.7 |
| 4.20 to 5.25 | 4.9 |
| 5.25 to 6.30 | 6.4 |
| 6.30 to 7.35 | 11.5 |
| 7.35 to 8.40 | 6.3 |
| 8.40 to 9.45 | 3.7 |
| 9.45 to 10.50 | 10.2 |
| 10.50 to 11.55 | 15.3 |
| 11.55 to 12.60 | 7.2 |
| 12.60 to 13.65 | 0.1 |
| 13.65 to 14.70 | 1.0 |
| 14.70 to 15.75 | 6.3 |
| 15.75 to 16.80 | 1.4 |
| 16.80 to 17.85 | 0.2 |
| 17.85 to 18.90 | 4.6 |
| 18.90 to 19.95 | 12.4 |
| 19.95 to 21.00 | 16.5 |

| Mean free path up to (nm) | Share of the particle conductivity |
| --- | --- |
| 0.12 | 0.2% |
| 0.24 | 2.1% |
| 0.48 | 10.3% |
| 0.96 | 21.8% |
| 1.9 | 37.3% |
| 3.9 | 51.4% |
| 7.7 | 59.6% |
| 15 | 69.9% |
| 31 | 84.9% |
| 62 | 95.9% |

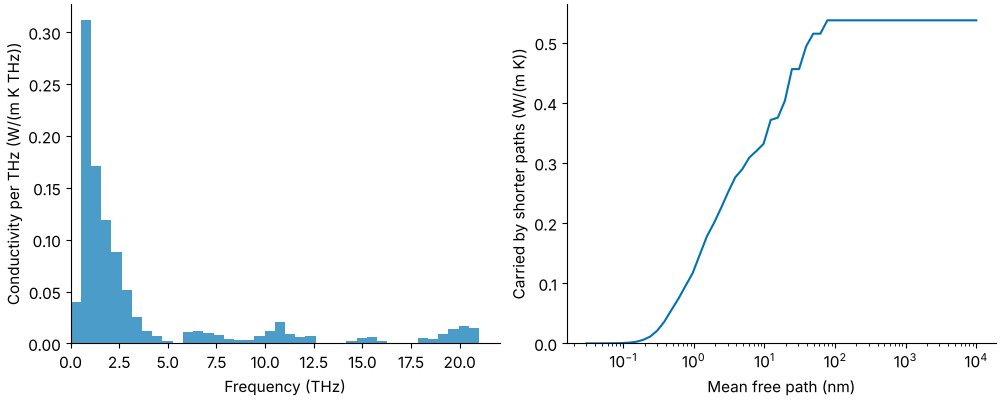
Which phonons of F3-1 carry the particle part of the conductivity at 300 K, by frequency (left) and accumulated over mean free path (right). Half of it comes from under 1.5 THz, and half from paths shorter than 3.6 nm.

Walls a distance L apart add a rate of about v/L to each mode. This is the mean conductivity with them, taking the terms between branches as unchanged, beside that of an isotopically pure crystal.

| T (K) | Large crystal | L = 10 nm | L = 30 nm | L = 100 nm | L = 1,000 nm | No isotopes |
| --- | --- | --- | --- | --- | --- | --- |
| 100 | 1.78 | 0.776 | 1.06 | 1.36 | 1.70 | 1.79 |
| 300 | 0.976 | 0.782 | 0.863 | 0.927 | 0.970 | 0.980 |
| 600 | 0.827 | 0.757 | 0.792 | 0.813 | 0.825 | 0.828 |

### Convergence

At 300 K, as means over directions in W/(m K):

| Run | Wave vectors | Range of the constants (Å) | As particles | Between branches | Total |
| --- | --- | --- | --- | --- | --- |
| Main | 96 | 4.99 | 0.537 | 0.439 | 0.976 |
| Coarser mesh | 36 | 4.99 | 0.383 | 0.473 | 0.856 |
| Coarser mesh and shorter range | 36 | 4.09 | 0.405 | 0.478 | 0.883 |

The bar below also uses the test against r²SCAN+rVV10 that was made for the thermal expansion, in which the potential's harmonic forces were 0.94 times DFT's, and its anharmonic ones 0.91 times.

The runs' differences give an error bar on the mean at 300 K. Where the finer mesh gives more, what a mesh misses is taken to go as its spacing. The particle part goes as the harmonic constants to the power 3.5, over the square of the cubic ones, and the coherence roughly as the root of the harmonic ones. Scaling each set to match DFT's forces gives the last two rows.

| Source | Arithmetic | Change (W/(m K)) |
| --- | --- | --- |
| Mesh, carried on to an endless one | (0.976 − 0.856)/(∛(96/36) − 1) | 0.310 |
| Range of the constants | 0.883 − 0.856 | 0.027 |
| The potential against DFT, in the particle part | 0.537 × (0.91²/0.94^3.5 − 1) | 0.015 |
| The potential against DFT, in the coherence | 0.439 × (1/√0.94 − 1) | 0.014 |

The root of the sum of their squares is 0.312 W/(m K).

A finite mesh misses the longest sound waves, and relaxation times treat collisions that keep the crystal momentum as if they resisted the flow. Both tend to make the value too low, and leaving out four-phonon scattering and defects makes it too high.

## The polymorph's values

At 300 K the mean is 1.0 ± 0.3 W/(m K). That bar is the mean's alone, and covers the mesh and the range of the third-order constants, and the potential's difference from DFT. It doesn't cover the harmonic supercell's size, four-phonon scattering, the shift of frequencies with temperature or defects, which may matter more.

At 300 K F3-1 conducts 1.33, 0.838 and 0.791 W/(m K) along its conventional axes a, b and c. Half of its particle part comes from mean free paths under 3.6 nm, and grains of 30 nm would bring the mean down to 0.863 W/(m K).

A screw axis or glide plane pairs bands on the zone's faces. Where the mesh has points there, their heat can be counted as coherence, so that share may be too high and the particle part too low. The total is hardly affected, but the figures for grains and free paths rest on the particle part. In F3-1 a coarser mesh changes the value at 300 K by −12%, so it isn't converged to better than that. For K in F3-1 65% of the rms force isn't harmonic at 600 K, so that element's motion is rough from there. No separate long-range electric term is added to the phonons, so the splitting of longitudinal from transverse optical modes is missing at Γ and rough near it. The values are for a perfect crystal, and assume that the phase survives at each temperature.


